# Infrared spectrum and reflectivity: Ge2Bi3Sb3F32, polymorph F2

The nominal charges in Ge2Bi3Sb3F32 are Ge +4, Bi +3, Sb +5 and F -1.

The state of this polymorph that was run is F2-1.

## The lines

A vibration absorbs infrared light if it moves charge. Its dipole p is the sum over the atoms of the Born charge times the mass-weighted eigenvector over the root of the mass. The modes are from r²SCAN+rVV10 and the Born charges from r²SCAN, both in our DFT code. A line's strength, averaged over directions, is 974.88 |p|² in km/mol of cells, with p in e/√amu. For the strongest, at 527 cm⁻¹ (A), that is 974.88 × 0.69065 = 673.3 km/mol, and the cell holds one formula unit.

| cm⁻¹ | µm | Symmetry | Strength (km/mol per formula unit) | Share of all (%) | Share along x, y, z (%) | Kinetic energy and motion |
| --- | --- | --- | --- | --- | --- | --- |
| 30.9 | 323.9 | A | 6.26 | 0.1 | 64 6 30 | F 70%, Sb 20% |
| 39.9 | 250.8 | A | 0.531 | 0.0 | 55 44 1 | F 52%, Sb 29%, Bi 17% |
| 42.4 | 235.6 | A | 9.51 | 0.1 | 43 2 56 | F 72% |
| 49.8 | 200.7 | A | 11.8 | 0.1 | 5 32 63 | F 51%, Sb 25%, Bi 17% |
| 54.0 | 185.1 | A | 2.74 | 0.0 | 0 0 100 | Bi 41%, F 35% |
| 54.9 | 182.3 | A | 6.41 | 0.1 | 7 0 93 | F 40%, Bi 35%, Sb 22% |
| 58.9 | 169.7 | A | 20.2 | 0.2 | 1 57 42 | F 46%, Bi 37% |
| 64.6 | 154.7 | A | 21.6 | 0.2 | 74 23 3 | F 53%, Sb 21% |
| 66.4 | 150.7 | A | 118 | 1.0 | 2 14 84 | F 54%, Bi 33% |
| 69.7 | 143.6 | A | 27.8 | 0.2 | 40 2 59 | F 44%, Bi 33%, Sb 20% |
| 74.0 | 135.2 | A | 10.6 | 0.1 | 85 0 15 | F 57%, Sb 23% |
| 74.6 | 134.1 | A | 35.7 | 0.3 | 14 59 27 | F 55%, Bi 22%, Sb 17% |
| 80.8 | 123.7 | A | 53.8 | 0.5 | 16 42 43 | F 63%, Bi 17%, Sb 16% |
| 81.9 | 122.1 | A | 52.8 | 0.5 | 20 68 12 | F 62%, Bi 31% |
| 83.6 | 119.6 | A | 88.0 | 0.8 | 24 5 71 | F 50%, Bi 37% |
| 89.6 | 111.6 | A | 47.6 | 0.4 | 96 4 0 | F 56%, Bi 27% |
| 91.6 | 109.2 | A | 18.0 | 0.2 | 1 99 0 | F 67%, Bi 20% |
| 93.6 | 106.9 | A | 12.6 | 0.1 | 0 78 22 | F 68%, Bi 17% |
| 94.9 | 105.4 | A | 104 | 0.9 | 67 12 21 | F 58%, Bi 28% |
| 99.3 | 100.7 | A | 39.4 | 0.3 | 20 44 36 | F 72%, Bi 16% |
| 103.6 | 96.5 | A | 40.1 | 0.4 | 72 27 1 | F 65%, Sb 18% |
| 105.6 | 94.7 | A | 106 | 0.9 | 43 41 16 | F 63%, Bi 20% |
| 107.1 | 93.4 | A | 20.9 | 0.2 | 89 0 10 | F 71% |
| 112.1 | 89.2 | A | 61.8 | 0.5 | 2 80 18 | F 67%, Bi 21% |
| 116.5 | 85.8 | A | 52.9 | 0.5 | 80 20 0 | F 74% |
| 117.2 | 85.3 | A | 18.2 | 0.2 | 15 51 34 | F 52%, Bi 38% |
| 119.0 | 84.1 | A | 114 | 1.0 | 76 24 1 | F 71%, Bi 17% |
| 124.5 | 80.3 | A | 58.4 | 0.5 | 2 7 91 | F 76%, Bi 16% |
| 129.3 | 77.3 | A | 14.3 | 0.1 | 76 9 15 | F 71% |
| 133.8 | 74.7 | A | 197 | 1.7 | 11 2 87 | F 63%, Bi 20% |
| 135.1 | 74.0 | A | 87.7 | 0.8 | 1 26 74 | F 81% |
| 138.1 | 72.4 | A | 31.5 | 0.3 | 71 5 24 | F 88% |
| 144.8 | 69.1 | A | 7.09 | 0.1 | 28 35 38 | F 90% |
| 151.5 | 66.0 | A | 94.3 | 0.8 | 87 0 12 | F 71%, Bi 21% |
| 154.8 | 64.6 | A | 117 | 1.0 | 40 0 59 | F 85% |
| 162.7 | 61.5 | A | 53.0 | 0.5 | 1 48 51 | F 90%; bends SbF₆ groups |
| 167.3 | 59.8 | A | 65.8 | 0.6 | 100 0 0 | F 93%; bends SbF₆ groups |
| 171.1 | 58.4 | A | 60.1 | 0.5 | 65 5 29 | F 91% |
| 172.9 | 57.8 | A | 44.5 | 0.4 | 39 35 26 | F 92% |
| 178.6 | 56.0 | A | 11.3 | 0.1 | 0 3 97 | F 93% |
| 184.6 | 54.2 | A | 28.1 | 0.2 | 2 15 83 | F 85% |
| 190.1 | 52.6 | A | 7.39 | 0.1 | 1 36 63 | F 96%; bends SbF₆ groups |
| 192.1 | 52.0 | A | 2.70 | 0.0 | 25 31 44 | F 93%; bends SbF₆ groups |
| 195.4 | 51.2 | A | 26.3 | 0.2 | 8 88 4 | F 89% |
| 197.2 | 50.7 | A | 49.0 | 0.4 | 2 32 65 | F 97%; bends SbF₆ groups |
| 203.1 | 49.2 | A | 7.19 | 0.1 | 11 0 88 | F 97%; bends SbF₆ groups |
| 208.5 | 48.0 | A | 25.8 | 0.2 | 83 16 1 | F 93% |
| 211.1 | 47.4 | A | 25.8 | 0.2 | 0 90 10 | F 96%; bends SbF₆ groups |
| 213.1 | 46.9 | A | 5.07 | 0.0 | 49 51 0 | F 94% |
| 218.3 | 45.8 | A | 63.1 | 0.6 | 56 36 8 | F 92% |
| 221.7 | 45.1 | A | 36.0 | 0.3 | 28 3 69 | F 94% |
| 226.8 | 44.1 | A | 1.60 | 0.0 | 20 51 29 | F 96%; bends GeF₆ groups |
| 233.7 | 42.8 | A | 79.0 | 0.7 | 42 58 0 | F 91% |
| 242.6 | 41.2 | A | 20.0 | 0.2 | 19 13 68 | F 95%; bends GeF₆ groups |
| 252.9 | 39.5 | A | 59.2 | 0.5 | 5 8 87 | F 83%, Sb 16%; bends SbF₆ groups |
| 256.2 | 39.0 | A | 62.5 | 0.5 | 1 46 54 | F 83%, Sb 15%; bends SbF₆ groups |
| 258.6 | 38.7 | A | 238 | 2.1 | 0 100 0 | F 79%, Sb 18%; bends SbF₆ groups |
| 261.3 | 38.3 | A | 151 | 1.3 | 5 0 95 | F 82%, Sb 17%; bends SbF₆ groups |
| 263.9 | 37.9 | A | 52.1 | 0.5 | 12 85 4 | F 90%; bends SbF₆ groups |
| 266.9 | 37.5 | A | 36.4 | 0.3 | 8 34 58 | F 90%; bends SbF₆ groups |
| 268.7 | 37.2 | A | 36.7 | 0.3 | 1 34 66 | F 88%; bends SbF₆ groups |
| 274.2 | 36.5 | A | 108 | 0.9 | 46 3 50 | F 93%; bends SbF₆ groups |
| 276.2 | 36.2 | A | 246 | 2.2 | 66 6 29 | F 86%; bends SbF₆ groups |
| 280.4 | 35.7 | A | 3.95 | 0.0 | 5 95 0 | F 88%; bends SbF₆ groups |
| 288.2 | 34.7 | A | 71.9 | 0.6 | 76 18 6 | F 93%; bends SbF₆ groups |
| 288.7 | 34.6 | A | 25.9 | 0.2 | 0 32 68 | F 85%; bends SbF₆ groups |
| 289.9 | 34.5 | A | 26.9 | 0.2 | 63 5 33 | F 88%; bends SbF₆ groups |
| 292.0 | 34.2 | A | 16.9 | 0.1 | 13 85 2 | F 93% |
| 297.7 | 33.6 | A | 53.8 | 0.5 | 66 17 18 | F 92% |
| 300.6 | 33.3 | A | 23.8 | 0.2 | 73 27 0 | F 87%; bends SbF₆ groups |
| 304.8 | 32.8 | A | 8.88 | 0.1 | 4 95 2 | F 90%; bends GeF₆ groups |
| 306.6 | 32.6 | A | 52.5 | 0.5 | 63 1 36 | F 91% |
| 307.8 | 32.5 | A | 28.0 | 0.2 | 45 45 10 | F 89% |
| 311.0 | 32.1 | A | 223 | 1.9 | 5 23 72 | F 90%; bends SbF₆ groups |
| 313.2 | 31.9 | A | 277 | 2.4 | 29 57 14 | F 89%; bends SbF₆ groups |
| 318.4 | 31.4 | A | 36.1 | 0.3 | 10 20 70 | F 89%; bends SbF₆ groups |
| 324.1 | 30.9 | A | 136 | 1.2 | 5 2 93 | F 78%, Ge 20%; bends GeF₆ groups |
| 328.8 | 30.4 | A | 84.4 | 0.7 | 64 14 21 | F 74%, Ge 24%; bends GeF₆ groups |
| 331.5 | 30.2 | A | 151 | 1.3 | 72 0 28 | F 82% |
| 338.5 | 29.5 | A | 341 | 3.0 | 15 3 81 | F 76%, Ge 22%; bends GeF₆ groups |
| 350.6 | 28.5 | A | 61.2 | 0.5 | 28 33 39 | F 87%; bends GeF₆ groups |
| 356.2 | 28.1 | A | 78.2 | 0.7 | 1 1 98 | F 68%, Ge 29%; bends GeF₆ groups |
| 367.7 | 27.2 | A | 334 | 2.9 | 1 31 68 | F 83%, Ge 15%; bends GeF₆ groups |
| 368.3 | 27.2 | A | 69.7 | 0.6 | 36 63 1 | F 84%; bends GeF₆ groups |
| 383.5 | 26.1 | A | 291 | 2.5 | 44 2 54 | F 90%; bends GeF₆ groups |
| 404.9 | 24.7 | A | 268 | 2.3 | 59 40 1 | F 94%; stretches Bi–F |
| 436.4 | 22.9 | A | 103 | 0.9 | 39 53 8 | F 96%; stretches Bi–F |
| 451.3 | 22.2 | A | 5.78 | 0.1 | 0 43 57 | F 97%; stretches Ge–F out of phase |
| 462.6 | 21.6 | A | 151 | 1.3 | 92 2 7 | F 98%; stretches Ge–F out of phase |
| 483.9 | 20.7 | A | 148 | 1.3 | 100 0 0 | F 98%; stretches Ge–F out of phase |
| 488.1 | 20.5 | A | 120 | 1.0 | 66 0 33 | F 98%; stretches Ge–F out of phase |
| 503.2 | 19.9 | A | 61.0 | 0.5 | 22 78 0 | F 97%; stretches Sb–F out of phase |
| 511.5 | 19.6 | A | 70.6 | 0.6 | 0 83 17 | F 98%; stretches Sb–F out of phase |
| 523.1 | 19.1 | A | 220 | 1.9 | 10 13 77 | F 89%; stretches Bi–F |
| 527.0 | 19.0 | A | 673 | 5.9 | 94 6 0 | F 92%; stretches Sb–F out of phase |
| 533.4 | 18.7 | A | 65.8 | 0.6 | 70 14 16 | F 94%; stretches Sb–F out of phase |
| 534.8 | 18.7 | A | 397 | 3.5 | 78 20 2 | F 85%; stretches Ge–F out of phase |
| 546.2 | 18.3 | A | 487 | 4.2 | 9 50 41 | F 85%; stretches Ge–F out of phase |
| 549.6 | 18.2 | A | 65.4 | 0.6 | 3 57 40 | F 92%; stretches Sb–F out of phase |
| 559.2 | 17.9 | A | 64.7 | 0.6 | 4 6 89 | F 80%, Ge 17%; stretches Ge–F out of phase |
| 570.2 | 17.5 | A | 369 | 3.2 | 0 79 20 | F 80% |
| 587.6 | 17.0 | A | 164 | 1.4 | 1 46 53 | F 86%; stretches Sb–F out of phase |
| 590.4 | 16.9 | A | 465 | 4.1 | 99 0 0 | F 82%, Sb 17%; stretches Sb–F out of phase |
| 601.3 | 16.6 | A | 40.0 | 0.3 | 11 8 80 | F 87%; stretches Sb–F |
| 603.6 | 16.6 | A | 61.4 | 0.5 | 60 39 1 | F 91%; stretches Sb–F |
| 610.6 | 16.4 | A | 468 | 4.1 | 2 66 32 | F 93%; stretches Sb–F |
| 616.5 | 16.2 | A | 61.6 | 0.5 | 5 77 18 | F 90%; stretches Sb–F |
| 620.9 | 16.1 | A | 19.6 | 0.2 | 1 35 64 | F 98%; stretches Ge–F symmetrically |
| 631.7 | 15.8 | A | 4.17 | 0.0 | 59 24 17 | F 97%; stretches Ge–F |
| 658.2 | 15.2 | A | 294 | 2.6 | 5 29 66 | F 75%, Ge 24%; stretches Ge–F out of phase |
| 690.3 | 14.5 | A | 123 | 1.1 | 28 12 60 | F 85%; stretches Sb–F out of phase |
| 692.4 | 14.4 | A | 321 | 2.8 | 0 36 64 | F 85%; stretches Sb–F out of phase |
| 698.0 | 14.3 | A | 149 | 1.3 | 77 23 0 | F 84%, Sb 16%; stretches Sb–F out of phase |
| 699.8 | 14.3 | A | 96.8 | 0.8 | 32 52 16 | F 83%, Sb 17%; stretches Sb–F out of phase |
| 705.8 | 14.2 | A | 31.8 | 0.3 | 2 97 0 | F 82%, Sb 18%; stretches Sb–F out of phase |
| 712.3 | 14.0 | A | 72.3 | 0.6 | 33 3 64 | F 82%, Sb 18%; stretches Sb–F out of phase |
| 736.1 | 13.6 | A | 107 | 0.9 | 0 70 30 | F 79%, Ge 21%; stretches Ge–F out of phase |

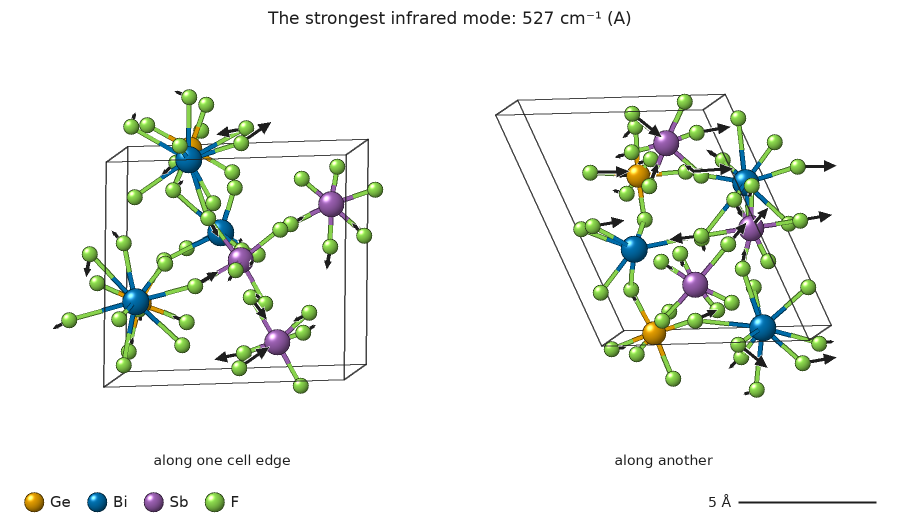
The strongest infrared mode of polymorph F2 of Ge2Bi3Sb3F32, at 527 cm⁻¹ (A). Its kinetic energy and motion: F 92%; stretches Sb–F out of phase. The arrows give the atoms' displacements, much enlarged and seen along two edges of the cell. Those under 15% of the largest are left out.

## The spectrum

A line's oscillator tensor is S(αβ) = 4π(e²/4πε₀) p(α) p(β)/V, with e²/4πε₀ = 14.400 eV Å and V = 577.77 Å³, times 521.47² to put it in cm⁻². With ε∞, from the permittivity's run, in the last row:

| cm⁻¹ | S xx | yy | zz | yz | xz | xy |
| --- | --- | --- | --- | --- | --- | --- |
| 30.9 | 348 | 35 | 164 | -76 | -238 | 111 |
| 39.9 | 25 | 20 | 1 | -4 | -4 | 23 |
| 42.4 | 354 | 14 | 463 | 80 | 405 | 70 |
| 49.8 | 53 | 334 | 646 | 464 | -185 | -133 |
| 54.0 | 1 | 0 | 238 | 7 | 13 | 0 |
| 54.9 | 38 | 1 | 521 | 28 | 140 | 7 |
| 58.9 | 18 | 999 | 750 | 865 | 117 | 136 |
| 64.6 | 1391 | 434 | 62 | -165 | -294 | 777 |
| 66.4 | 204 | 1485 | 8608 | 3575 | 1324 | 550 |
| 69.7 | 961 | 47 | 1422 | -257 | -1169 | 211 |
| 74.0 | 783 | 1 | 142 | 10 | 333 | 23 |
| 74.6 | 431 | 1829 | 856 | -1251 | -607 | 887 |
| 80.8 | 732 | 1968 | 1997 | 1983 | -1209 | -1200 |
| 81.9 | 913 | 3126 | 572 | 1337 | 723 | 1689 |
| 83.6 | 1817 | 378 | 5489 | 1441 | 3158 | 829 |
| 89.6 | 3989 | 164 | 8 | 37 | 180 | 808 |
| 91.6 | 21 | 1546 | 2 | -56 | 7 | -180 |
| 93.6 | 3 | 857 | 240 | 454 | 25 | 47 |
| 94.9 | 6101 | 1119 | 1871 | -1447 | -3379 | 2613 |
| 99.3 | 695 | 1509 | 1241 | 1369 | 929 | 1024 |
| 103.6 | 2527 | 961 | 20 | -138 | -223 | 1558 |
| 105.6 | 4003 | 3823 | 1455 | -2359 | 2414 | -3912 |
| 107.1 | 1631 | 8 | 184 | -39 | -547 | 117 |
| 112.1 | 118 | 4311 | 974 | -2049 | -339 | 714 |
| 116.5 | 3691 | 904 | 22 | 143 | -288 | -1827 |
| 117.2 | 234 | 815 | 542 | 664 | -356 | -436 |
| 119.0 | 7508 | 2371 | 52 | 351 | -625 | -4219 |
| 124.5 | 101 | 367 | 4634 | 1304 | -683 | -192 |
| 129.3 | 952 | 112 | 181 | -142 | -416 | 326 |
| 133.8 | 1918 | 277 | 14980 | -2036 | 5361 | -729 |
| 135.1 | 65 | 1960 | 5639 | -3324 | 608 | -358 |
| 138.1 | 1942 | 151 | 659 | -316 | -1132 | 542 |
| 144.8 | 172 | 214 | 234 | 224 | -200 | -192 |
| 151.5 | 7207 | 3 | 1030 | -52 | 2724 | -137 |
| 154.8 | 4110 | 49 | 6035 | 545 | -4980 | -450 |
| 162.7 | 38 | 2224 | 2372 | -2297 | 298 | -289 |
| 167.3 | 5751 | 0 | 1 | 0 | 70 | -29 |
| 171.1 | 3417 | 282 | 1547 | -660 | 2300 | -981 |
| 172.9 | 1514 | 1348 | 1025 | -1175 | 1246 | -1429 |
| 178.6 | 0 | 28 | 963 | -163 | -6 | 1 |
| 184.6 | 49 | 368 | 2035 | 865 | -316 | -135 |
| 190.1 | 5 | 235 | 405 | -309 | -44 | 34 |
| 192.1 | 58 | 74 | 104 | -88 | 77 | -66 |
| 195.4 | 193 | 2018 | 88 | -421 | 130 | -625 |
| 197.2 | 95 | 1391 | 2796 | 1972 | -516 | -364 |
| 203.1 | 72 | 3 | 553 | -40 | -200 | 14 |
| 208.5 | 1868 | 372 | 17 | -79 | 177 | -834 |
| 211.1 | 2 | 2020 | 231 | -684 | -22 | 64 |
| 213.1 | 215 | 226 | 2 | -19 | -19 | 221 |
| 218.3 | 3061 | 1997 | 453 | -951 | 1177 | -2472 |
| 221.7 | 896 | 80 | 2168 | -417 | -1394 | 268 |
| 226.8 | 28 | 71 | 41 | 54 | 33 | 44 |
| 233.7 | 2904 | 3990 | 4 | -121 | -103 | 3404 |
| 242.6 | 339 | 225 | 1185 | -517 | 633 | -276 |
| 252.9 | 248 | 404 | 4521 | -1352 | 1060 | -317 |
| 256.2 | 36 | 2496 | 2929 | 2704 | -325 | -300 |
| 258.6 | 0 | 20750 | 0 | 78 | 0 | -64 |
| 261.3 | 711 | 0 | 12446 | -59 | 2975 | -14 |
| 263.9 | 528 | 3857 | 162 | 790 | -292 | -1427 |
| 266.9 | 242 | 1079 | 1858 | 1416 | -670 | -511 |
| 268.7 | 25 | 1078 | 2103 | 1506 | 231 | 165 |
| 274.2 | 4377 | 321 | 4747 | 1234 | 4558 | 1185 |
| 276.2 | 14106 | 1228 | 6196 | -2759 | -9349 | 4163 |
| 280.4 | 17 | 326 | 1 | 18 | -4 | -75 |
| 288.2 | 4770 | 1155 | 358 | -643 | -1307 | 2347 |
| 288.7 | 0 | 735 | 1529 | 1060 | 20 | 14 |
| 289.9 | 1474 | 115 | 765 | 297 | -1062 | -412 |
| 292.0 | 198 | 1253 | 23 | -168 | 67 | -498 |
| 297.7 | 3086 | 785 | 833 | -809 | -1603 | 1557 |
| 300.6 | 1511 | 566 | 5 | 51 | -84 | -925 |
| 304.8 | 29 | 735 | 12 | -95 | -19 | 145 |
| 306.6 | 2895 | 66 | 1630 | -327 | 2172 | -436 |
| 307.8 | 1101 | 1102 | 245 | 519 | 519 | 1101 |
| 311.0 | 939 | 4470 | 14101 | -7939 | -3638 | 2048 |
| 313.2 | 7020 | 13697 | 3513 | -6937 | 4966 | -9806 |
| 318.4 | 329 | 628 | 2201 | -1175 | 851 | -454 |
| 324.1 | 605 | 245 | 11028 | 1643 | 2583 | 385 |
| 328.8 | 4750 | 1066 | 1555 | -1288 | -2718 | 2251 |
| 331.5 | 9459 | 20 | 3739 | 272 | -5947 | -433 |
| 338.5 | 4484 | 1041 | 24265 | 5026 | 10431 | 2161 |
| 350.6 | 1520 | 1741 | 2089 | -1907 | -1782 | 1627 |
| 356.2 | 70 | 95 | 6665 | 794 | 682 | 81 |
| 367.7 | 159 | 9087 | 19975 | 13473 | -1780 | -1200 |
| 368.3 | 2213 | 3833 | 46 | 419 | -318 | -2912 |
| 383.5 | 11282 | 403 | 13720 | -2351 | -12441 | 2132 |
| 404.9 | 13846 | 9433 | 124 | -1079 | -1308 | 11429 |
| 436.4 | 3503 | 4808 | 692 | 1824 | 1557 | 4104 |
| 451.3 | 0 | 217 | 289 | -250 | -4 | 4 |
| 462.6 | 12119 | 201 | 859 | 415 | 3226 | 1560 |
| 483.9 | 12934 | 36 | 0 | -1 | 14 | -682 |
| 488.1 | 6944 | 39 | 3475 | -366 | -4912 | 518 |
| 503.2 | 1157 | 4174 | 0 | -24 | -12 | 2198 |
| 511.5 | 25 | 5111 | 1030 | -2295 | 159 | -355 |
| 523.1 | 2013 | 2440 | 14749 | 5999 | 5449 | 2217 |
| 527.0 | 55385 | 3319 | 116 | -619 | -2531 | 13558 |
| 533.4 | 4037 | 790 | 920 | 853 | -1928 | -1786 |
| 534.8 | 26917 | 6875 | 851 | 2418 | -4785 | -13604 |
| 546.2 | 3721 | 21316 | 17481 | 19304 | 8065 | 8906 |
| 549.6 | 160 | 3254 | 2295 | 2733 | -605 | -721 |
| 559.2 | 253 | 352 | 5049 | -1333 | 1130 | -298 |
| 570.2 | 133 | 25552 | 6544 | 12931 | -932 | -1842 |
| 587.6 | 139 | 6614 | 7590 | 7085 | -1028 | -959 |
| 590.4 | 40453 | 25 | 181 | -68 | 2703 | -1016 |
| 601.3 | 392 | 297 | 2810 | 913 | 1050 | 341 |
| 603.6 | 3215 | 2098 | 49 | -319 | 395 | -2597 |
| 610.6 | 746 | 27037 | 13072 | -18799 | -3122 | 4490 |
| 616.5 | 271 | 4136 | 978 | -2011 | -515 | 1058 |
| 620.9 | 15 | 600 | 1095 | -811 | 127 | -94 |
| 631.7 | 214 | 89 | 62 | -74 | -115 | 138 |
| 658.2 | 1222 | 7399 | 17025 | -11224 | 4561 | -3007 |
| 690.3 | 3003 | 1267 | 6440 | 2857 | -4398 | -1951 |
| 692.4 | 9 | 10149 | 17898 | -13477 | -398 | 300 |
| 698.0 | 10012 | 3000 | 32 | 312 | -570 | -5481 |
| 699.8 | 2746 | 4374 | 1336 | 2418 | -1916 | -3466 |
| 705.8 | 59 | 2702 | 13 | 191 | 28 | 399 |
| 712.3 | 2056 | 217 | 4041 | 937 | 2882 | 668 |
| 736.1 | 8 | 6573 | 2785 | -4278 | 152 | -234 |
| ε∞ | 2.357 | 2.313 | 2.414 | -0.007 | -0.008 | 0.007 |

Each line is a damped oscillator, which adds S/(ω₀² − ω² − iγω) to ε∞. A harmonic calculation gives no γ, so for drawing and tabulating the curves it is set to 3 cm⁻¹ plus 2% of ω₀, which is a setting and not a result. The peaks' heights rest on that, and their areas don't. With the complex index N = √ε, the reflectivity at normal incidence is |(N − 1)/(N + 1)|² and the absorption coefficient is 4πω Im N, with ω in cm⁻¹. Where a line is strong enough for its longitudinal frequency to lie well above it compared with the damping, the real part of the permittivity along its polarisation is negative over much of the range between the two, so light of that polarisation is strongly reflected there (a reststrahlen band), with a peak reflectivity that depends on the assumed damping. The permittivity has off-diagonal entries, which mix the polarisations, so these curves from its diagonal are approximate.

| cm⁻¹ | ε xx (real, imaginary) | ε yy (real, imaginary) | ε zz (real, imaginary) | Reflectivity along x, y, z (%) | Mean absorption (cm⁻¹) |
| --- | --- | --- | --- | --- | --- |
| 8 | 10.06, 0.04 | 8.07, 0.03 | 11.98, 0.05 | 27.1 23.0 30.4 | 0.626 |
| 16 | 10.32, 0.10 | 8.21, 0.06 | 12.30, 0.13 | 27.6 23.3 30.9 | 2.91 |
| 24 | 10.98, 0.31 | 8.48, 0.11 | 13.00, 0.29 | 28.8 23.9 32.0 | 10.6 |
| 32 | 9.28, 2.39 | 8.66, 0.38 | 12.93, 1.40 | 26.5 24.3 32.1 | 86.8 |
| 40 | 11.25, 1.33 | 9.42, 0.45 | 15.60, 1.73 | 29.4 25.9 35.7 | 82.2 |
| 48 | 10.69, 0.75 | 10.86, 1.37 | 16.75, 3.16 | 28.3 28.8 37.4 | 142 |
| 56 | 12.42, 0.95 | 12.09, 2.17 | 16.57, 5.37 | 31.2 31.1 38.2 | 257 |
| 64 | 14.90, 6.04 | 12.02, 5.11 | 26.61, 15.96 | 36.9 33.0 49.8 | 798 |
| 72 | 12.17, 4.79 | 11.26, 4.40 | 1.88, 8.64 | 32.9 31.4 36.0 | 961 |
| 80 | 15.28, 6.54 | 11.95, 11.53 | 11.68, 11.68 | 37.6 39.9 40.0 | 1307 |
| 88 | 14.76, 10.21 | 5.52, 4.43 | -0.65, 5.17 | 40.2 23.4 34.5 | 1422 |
| 96 | 3.25, 14.27 | 4.25, 6.31 | 3.25, 5.88 | 44.7 27.7 26.7 | 2010 |
| 104 | 7.69, 13.71 | 6.42, 9.22 | 5.50, 4.00 | 41.9 34.6 22.3 | 1900 |
| 112 | 5.04, 6.13 | 2.00, 10.07 | 6.55, 3.57 | 27.4 38.9 23.0 | 1835 |
| 120 | -4.30, 13.72 | -2.68, 5.83 | 10.43, 4.07 | 54.8 46.1 29.9 | 2919 |
| 128 | 1.04, 3.73 | 0.47, 1.70 | 10.96, 8.11 | 21.7 13.3 35.2 | 1690 |
| 136 | 2.10, 4.60 | 0.42, 3.18 | -8.05, 20.33 | 23.1 22.0 62.6 | 3570 |
| 144 | 4.19, 2.85 | 1.50, 0.90 | -2.07, 3.56 | 17.0 3.8 43.4 | 1673 |
| 152 | 3.33, 10.89 | 2.74, 0.58 | 2.97, 5.86 | 39.1 6.6 26.8 | 2243 |
| 160 | 0.46, 3.47 | 4.05, 1.62 | -0.42, 3.84 | 23.1 13.3 29.9 | 2072 |
| 168 | 1.06, 7.91 | 2.96, 1.29 | 0.86, 2.49 | 35.7 9.2 15.8 | 2231 |
| 176 | -2.47, 2.69 | 2.64, 1.12 | 1.02, 2.24 | 50.4 7.6 13.5 | 2166 |
| 184 | 0.20, 0.86 | 3.78, 0.87 | 1.88, 2.57 | 12.2 11.0 13.6 | 1244 |
| 192 | 1.67, 0.67 | 4.69, 1.61 | 2.38, 1.70 | 3.0 15.1 9.3 | 918 |
| 200 | 2.64, 0.72 | 3.03, 1.62 | 1.62, 1.96 | 6.5 10.5 10.3 | 1133 |
| 208 | 3.34, 1.83 | 4.48, 1.65 | 2.66, 0.87 | 12.0 14.6 7.0 | 986 |
| 216 | 3.55, 2.17 | 3.90, 1.92 | 3.84, 1.07 | 13.6 13.7 11.5 | 1173 |
| 224 | 2.30, 1.48 | 4.02, 1.16 | 3.30, 1.48 | 8.1 12.3 10.8 | 1080 |
| 232 | 3.37, 1.85 | 5.15, 2.46 | 4.46, 0.74 | 12.1 18.0 13.2 | 1158 |
| 240 | 2.89, 0.94 | 4.60, 1.47 | 5.89, 1.28 | 8.0 14.6 18.0 | 880 |
| 248 | 3.84, 0.66 | 6.93, 2.11 | 7.27, 2.31 | 10.9 21.5 22.5 | 1027 |
| 256 | 4.87, 0.92 | 8.34, 9.16 | 6.81, 5.68 | 14.7 35.0 27.6 | 2835 |
| 264 | 5.92, 1.79 | -1.43, 6.41 | 2.40, 6.49 | 18.7 40.5 29.4 | 4277 |
| 272 | 7.63, 5.09 | -0.25, 2.43 | 3.06, 5.14 | 27.4 24.3 24.3 | 3698 |
| 280 | 1.00, 4.89 | 1.13, 1.54 | 0.65, 3.30 | 26.8 8.3 21.2 | 3756 |
| 288 | 2.47, 3.89 | 2.30, 1.86 | 2.76, 2.31 | 19.7 9.9 12.6 | 2718 |
| 296 | 2.67, 2.92 | 2.68, 1.70 | 4.05, 1.88 | 15.3 9.9 13.9 | 2176 |
| 304 | 3.01, 3.01 | 3.93, 2.53 | 6.29, 3.19 | 15.9 15.5 21.8 | 2566 |
| 312 | 2.39, 4.08 | 2.23, 6.60 | 3.83, 7.53 | 20.6 30.0 31.2 | 5411 |
| 320 | 2.13, 2.38 | -0.98, 2.45 | 3.35, 5.26 | 12.5 33.3 24.6 | 4390 |
| 328 | 3.15, 4.34 | 0.39, 1.25 | 2.31, 5.64 | 21.3 11.2 26.8 | 4263 |
| 336 | 0.14, 3.55 | 1.17, 0.89 | 2.76, 7.83 | 25.2 3.6 32.8 | 4724 |
| 344 | 0.30, 1.59 | 1.72, 0.76 | -1.97, 4.64 | 14.4 3.6 41.8 | 4278 |
| 352 | 1.19, 1.12 | 2.11, 1.05 | 0.46, 3.47 | 5.1 5.8 23.1 | 3028 |
| 360 | 2.05, 0.79 | 2.92, 1.35 | 0.87, 3.71 | 4.6 9.3 22.3 | 2820 |
| 368 | 2.63, 1.25 | 1.64, 3.60 | -0.53, 6.30 | 8.1 19.4 36.5 | 5092 |
| 376 | 3.27, 1.44 | 0.54, 1.21 | -1.21, 2.99 | 10.5 9.3 35.6 | 3947 |
| 384 | 2.31, 3.18 | 1.36, 0.66 | -1.73, 4.08 | 16.5 2.4 40.1 | 4717 |
| 392 | 2.01, 1.46 | 2.03, 0.61 | -2.09, 1.39 | 7.5 4.0 58.5 | 3639 |
| 400 | 3.13, 2.20 | 2.65, 1.39 | -0.99, 0.64 | 12.8 8.6 56.1 | 3427 |
| 408 | 0.79, 2.65 | 0.98, 1.76 | -0.31, 0.41 | 17.1 10.4 40.8 | 4030 |
| 416 | 1.31, 0.91 | 1.30, 0.61 | 0.19, 0.30 | 3.7 2.0 13.1 | 1608 |
| 424 | 2.14, 0.61 | 1.86, 0.44 | 0.59, 0.25 | 4.4 2.9 2.3 | 940 |
| 432 | 2.78, 0.84 | 2.25, 0.79 | 0.92, 0.28 | 7.3 5.3 0.6 | 1188 |
| 440 | 2.68, 0.93 | 1.62, 0.85 | 1.08, 0.29 | 7.2 3.7 0.5 | 1364 |
| 448 | 3.32, 0.76 | 1.87, 0.37 | 1.34, 0.25 | 9.1 2.8 0.8 | 844 |
| 456 | 4.12, 1.41 | 2.15, 0.26 | 1.57, 0.28 | 13.1 3.7 1.5 | 1036 |
| 464 | 3.11, 2.54 | 2.38, 0.23 | 1.71, 0.34 | 14.1 4.7 2.1 | 1707 |
| 472 | 3.33, 1.53 | 2.63, 0.22 | 1.94, 0.28 | 11.0 5.7 2.9 | 1139 |
| 480 | 4.22, 2.54 | 2.90, 0.25 | 2.26, 0.41 | 16.2 6.9 4.4 | 1615 |
| 488 | 2.41, 3.15 | 3.22, 0.35 | 2.25, 0.78 | 16.3 8.2 5.3 | 2524 |
| 496 | 2.66, 1.62 | 3.62, 0.64 | 2.28, 0.51 | 9.5 10.1 4.7 | 1685 |
| 504 | 3.84, 1.51 | 3.62, 1.27 | 2.74, 0.55 | 12.4 11.2 6.6 | 1838 |
| 512 | 5.33, 2.13 | 3.36, 1.47 | 3.21, 0.97 | 17.8 10.9 9.2 | 2391 |
| 520 | 7.07, 5.08 | 3.61, 1.41 | 3.34, 2.14 | 26.7 11.5 13.0 | 3981 |
| 528 | 2.51, 10.22 | 3.72, 1.93 | 1.97, 2.00 | 38.6 13.2 10.4 | 6931 |
| 536 | -2.60, 7.23 | 3.61, 2.52 | 2.46, 1.66 | 46.3 14.9 9.3 | 7637 |
| 544 | -2.55, 3.21 | 3.28, 3.64 | 2.50, 2.83 | 48.6 18.7 14.8 | 8024 |
| 552 | -1.39, 1.68 | 1.41, 2.82 | 0.93, 2.31 | 43.4 15.8 14.3 | 7286 |
| 560 | -0.25, 1.08 | 2.29, 2.07 | 1.07, 1.69 | 23.3 11.0 9.5 | 5014 |
| 568 | 0.72, 0.99 | 2.32, 3.51 | 1.25, 1.51 | 6.0 18.1 7.8 | 4922 |
| 576 | 1.70, 1.36 | 0.53, 2.53 | 1.21, 1.16 | 6.6 17.9 5.4 | 4793 |
| 584 | 2.48, 3.01 | 1.17, 1.75 | 1.62, 1.28 | 15.7 9.7 6.1 | 4894 |
| 592 | -0.50, 4.75 | 1.37, 1.55 | 1.36, 1.25 | 32.8 7.8 5.9 | 6723 |
| 600 | -1.54, 2.24 | 2.12, 1.79 | 1.68, 1.25 | 41.6 9.4 5.9 | 6250 |
| 608 | -1.10, 1.21 | 1.82, 3.33 | 1.56, 1.80 | 43.8 17.7 9.2 | 7143 |
| 616 | -0.60, 0.67 | -0.35, 2.70 | 0.71, 1.41 | 42.1 26.2 9.3 | 7136 |
| 624 | -0.16, 0.42 | -0.26, 1.21 | 0.89, 0.75 | 31.4 23.1 3.3 | 4683 |
| 632 | 0.17, 0.31 | 0.33, 0.66 | 1.30, 0.51 | 13.9 8.7 1.6 | 2582 |
| 640 | 0.44, 0.25 | 0.81, 0.49 | 1.72, 0.52 | 4.6 1.9 2.7 | 1724 |
| 648 | 0.67, 0.24 | 1.20, 0.55 | 2.14, 0.84 | 1.4 1.7 5.1 | 1827 |
| 656 | 0.85, 0.29 | 1.30, 0.90 | 1.98, 1.72 | 0.8 3.6 8.8 | 3018 |
| 664 | 0.96, 0.27 | 1.04, 0.71 | 1.05, 1.32 | 0.5 2.6 6.9 | 2879 |
| 672 | 1.16, 0.27 | 1.32, 0.50 | 1.39, 0.82 | 0.5 1.6 3.2 | 1898 |
| 680 | 1.40, 0.40 | 1.69, 0.63 | 1.90, 1.00 | 1.4 2.9 5.0 | 2147 |
| 688 | 1.56, 0.77 | 1.85, 1.20 | 1.90, 1.97 | 3.2 5.9 10.2 | 3935 |
| 696 | 1.22, 1.28 | 1.14, 1.57 | 0.48, 1.96 | 6.2 8.5 14.9 | 5933 |
| 704 | 0.54, 0.96 | 0.63, 1.12 | 0.37, 1.04 | 7.4 7.8 10.2 | 5048 |
| 712 | 0.56, 0.55 | 0.67, 0.62 | 0.54, 0.77 | 4.2 3.6 6.0 | 3382 |
| 720 | 0.67, 0.30 | 0.93, 0.41 | 0.64, 0.48 | 1.7 1.1 3.0 | 2021 |
| 728 | 0.83, 0.17 | 1.15, 0.46 | 0.86, 0.36 | 0.4 1.2 1.0 | 1504 |
| 736 | 0.95, 0.12 | 1.04, 0.63 | 0.92, 0.37 | 0.1 2.1 0.9 | 1687 |
| 744 | 1.05, 0.09 | 0.89, 0.37 | 0.94, 0.23 | 0.1 1.0 0.4 | 1109 |
| 752 | 1.13, 0.07 | 1.01, 0.19 | 1.06, 0.14 | 0.1 0.2 0.1 | 619 |
| 760 | 1.20, 0.06 | 1.13, 0.12 | 1.16, 0.10 | 0.2 0.2 0.2 | 413 |
| 768 | 1.26, 0.05 | 1.22, 0.09 | 1.25, 0.08 | 0.3 0.3 0.3 | 309 |
| 776 | 1.31, 0.04 | 1.30, 0.07 | 1.32, 0.06 | 0.5 0.4 0.5 | 247 |
| 784 | 1.35, 0.04 | 1.36, 0.06 | 1.37, 0.05 | 0.6 0.6 0.6 | 206 |
| 792 | 1.40, 0.03 | 1.41, 0.05 | 1.43, 0.05 | 0.7 0.8 0.8 | 176 |
| 800 | 1.43, 0.03 | 1.46, 0.04 | 1.47, 0.04 | 0.8 0.9 0.9 | 154 |
| 808 | 1.47, 0.03 | 1.50, 0.04 | 1.51, 0.03 | 0.9 1.0 1.1 | 137 |
| 816 | 1.50, 0.03 | 1.54, 0.03 | 1.55, 0.03 | 1.0 1.1 1.2 | 123 |
| 824 | 1.53, 0.02 | 1.57, 0.03 | 1.58, 0.03 | 1.1 1.3 1.3 | 112 |
| 832 | 1.56, 0.02 | 1.60, 0.03 | 1.61, 0.03 | 1.2 1.4 1.4 | 102 |
| 840 | 1.58, 0.02 | 1.62, 0.02 | 1.64, 0.02 | 1.3 1.5 1.5 | 94.0 |
| 848 | 1.61, 0.02 | 1.65, 0.02 | 1.67, 0.02 | 1.4 1.6 1.6 | 87.0 |
| 856 | 1.63, 0.02 | 1.67, 0.02 | 1.69, 0.02 | 1.5 1.6 1.7 | 80.9 |

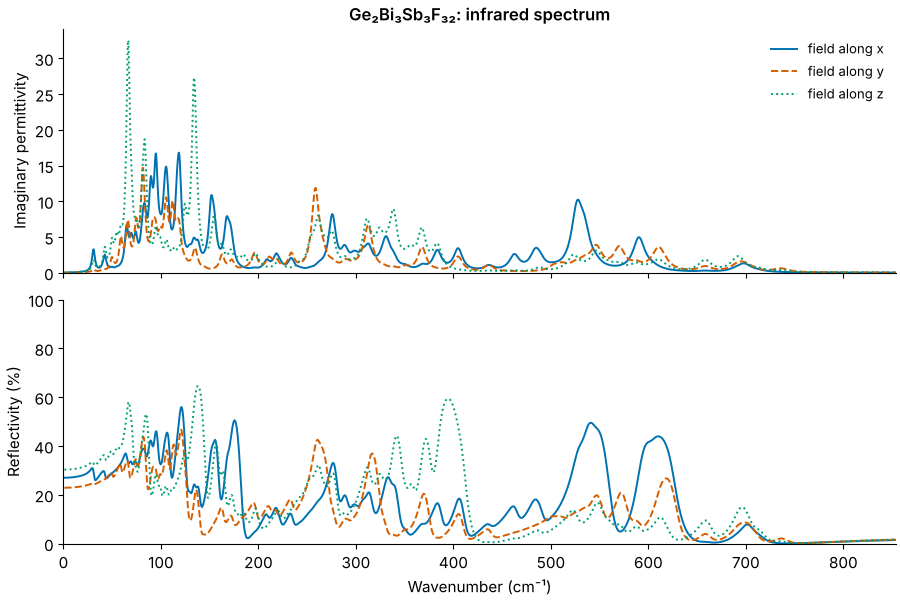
The imaginary permittivity (top) and the reflectivity at normal incidence (bottom) of polymorph F2 of Ge2Bi3Sb3F32, for light polarised along each Cartesian axis. Each line has an assumed width of 3 cm⁻¹ plus 2% of its frequency.

Without damping, the widest bands of negative permittivity are 546–563 cm⁻¹ along x; 570–579 cm⁻¹ along y; 384–404 cm⁻¹ along z. The widest bands were found on a grid that stops at some weak modes' narrow breaks and steps over others; with no break under 0.5 cm⁻¹ ending one, the widest is 604–628 cm⁻¹ along x and 616–630 cm⁻¹ along y; only bands with an end that moves by over 3% are named, and only for this ordering.

## Error bars

The whole strength is 11453 ± 1 km/mol per formula unit. Worked out again, it changes by 0.1 with the field's response from the other k-mesh. With the field's response in HSE06 instead it is 11515 km/mol per formula unit, which the error bar leaves out.

The error bars are numerical, and rounded up. They leave out the functional's own error, which is usually the larger, and all effects of temperature.

## Limits

Widths are assumed. Overtones, combinations, free carriers and the shifts that a powder's grains cause are left out.
